# Isotope shifts of the vibrations: NaFeCuO2, polymorph S1

The nominal charges in NaFeCuO2 are Na +1, Fe +2, Cu +1 and O -2.

The state of this polymorph that was run is S107.

The modes are from r²SCAN+rVV10 with a Hubbard U of 4.9 eV on Fe, in our DFT code. The log of the vibrations tells of the spins and the U.

Changing an isotope changes the masses and leaves the force constants alone, so the shifts show which atoms each line belongs to. The dynamical matrix was built again from the force constants that were calculated for the vibrations at Γ, with each of the elements below in turn given another mass, and modes were paired by the overlap of their eigenvectors. A star marks a pair whose squared overlap is under 0.7, where the new mass mixes neighbouring modes and the shift means little. The masses are physical constants.

| Element | Usual mass (amu) | Substituted mass (amu) |
| --- | --- | --- |
| O | 15.999 | 17.999 |
| Fe | 55.845 | 56.935 |
| Cu | 63.546 | 64.928 |

| cm⁻¹ | Symmetry | O's share (%), and shift with ¹⁸O (cm⁻¹) | Fe's share (%), and shift with ⁵⁷Fe (cm⁻¹) | Cu's share (%), and shift with ⁶⁵Cu (cm⁻¹) |
| --- | --- | --- | --- | --- |
| 38.3 | A | 10, -0.23 | 19, -0.07 | 62, -0.25 |
| 42.1 | A | 10, -0.27 | 19, -0.08 | 62, -0.28 |
| 44.6 | A | 4, -0.12 | 9, -0.04 | 81, -0.39 |
| 56.2 | A | 19, -0.67 | 35, -0.19 | 37, -0.19* |
| 56.4 | A | 4, -0.16 | 9, -0.05 | 80, -0.52* |
| 63.2 | A | 22, -0.85 | 46, -0.28 | 18, -0.12 |
| 70.1 | A | 13, -0.58 | 25, -0.17 | 51, -0.39 |
| 73.6 | A | 12, -0.56 | 26, -0.19 | 55, -0.44 |
| 79.4 | A | 6, -0.32 | 16, -0.12 | 66, -0.56 |
| 86.1 | A | 9, -0.51 | 21, -0.17 | 62, -0.58 |
| 87.4 | A | 21, -1.15 | 45, -0.38 | 2, -0.02 |
| 93.8 | A | 21, -1.22 | 46, -0.43 | 10, -0.11 |
| 94.9 | A | 17, -0.96 | 37, -0.34 | 25, -0.25 |
| 96.9 | A | 14, -0.86 | 28, -0.27 | 39, -0.42 |
| 97.9 | A | 14, -0.88 | 27, -0.26 | 41, -0.45 |
| 101.3 | A | 6, -0.32 | 12, -0.11 | 76, -0.81 |
| 104.7 | A | 14, -0.92 | 34, -0.35 | 37, -0.48 |
| 105.4 | A | 9, -0.55 | 16, -0.16 | 67, -0.71 |
| 107.9 | A | 14, -0.91 | 37, -0.38 | 34, -0.37 |
| 108.7 | A | 12, -0.83 | 31, -0.33 | 38, -0.44 |
| 115.8 | A | 11, -0.80 | 23, -0.26 | 47, -0.59 |
| 120.7 | A | 5, -0.33 | 12, -0.13 | 75, -0.96 |
| 125.3 | A | 9, -0.69 | 16, -0.19 | 70, -0.94 |
| 129.2 | A | 7, -0.58 | 21, -0.26 | 4, -0.06 |
| 131.1 | A | 11, -0.90 | 27, -0.35 | 28, -0.41 |
| 134.5 | A | 11, -0.94 | 29, -0.39 | 36, -0.52 |
| 137.4 | A | 8, -0.71 | 21, -0.28 | 43, -0.63 |
| 140.7 | A | 9, -0.78 | 31, -0.43 | 13, -0.19 |
| 141.5 | A | 10, -0.86 | 30, -0.42 | 10, -0.15 |
| 145.2 | A | 11, -1.04 | 30, -0.43 | 19, -0.07* |
| 146.0 | A | 4, -0.34 | 8, -0.12 | 70, -1.41* |
| 148.1 | A | 7, -0.64 | 22, -0.33 | 4, -0.04 |
| 149.1 | A | 6, -0.57 | 16, -0.24 | 37, -0.54 |
| 150.2 | A | 9, -0.87 | 18, -0.27 | 33, -0.55 |
| 153.2 | A | 9, -0.95 | 29, -0.43 | 35, -0.60 |
| 155.8 | A | 13, -1.26 | 42, -0.63 | 25, -0.40 |
| 156.7 | A | 9, -0.96 | 38, -0.61 | 20, -0.55 |
| 158.8 | A | 2, -0.20 | 10, -0.15 | 78, -1.12 |
| 160.4 | A | 13, -1.29 | 45, -0.70 | 10, -0.16 |
| 161.9 | A | 9, -1.00 | 39, -0.64 | 23, -0.02* |
| 162.5 | A | 3, -0.26 | 8, -0.12 | 64, -1.51* |
| 163.3 | A | 5, -0.51 | 31, -0.49 | 35, -0.64 |
| 164.4 | A | 7, -0.75 | 40, -0.73 | 18, -0.50* |
| 165.0 | A | 6, -0.64 | 34, -0.44 | 31, -0.36 |
| 166.0 | A | 8, -0.76 | 30, -0.47 | 39, -0.72 |
| 167.9 | A | 15, -1.59 | 44, -0.71 | 17, -0.31 |
| 170.2 | A | 9, -0.94 | 29, -0.49 | 37, -0.66 |
| 171.9 | A | 2, -0.17 | 9, -0.14 | 59, -0.99 |
| 172.0 | A | 9, -1.05 | 51, -0.87 | 25, -0.46 |
| 173.7 | A | 7, -0.79 | 44, -0.79 | 20, -0.63 |
| 174.8 | A | 7, -0.84 | 35, -0.64 | 29, -0.61 |
| 176.0 | A | 4, -0.35 | 31, -0.42 | 54, -0.70 |
| 177.9 | A | 5, -0.70 | 33, -0.61 | 16, -0.51 |
| 178.4 | A | 6, -0.50 | 36, -0.68 | 20, -0.20 |
| 178.7 | A | 3, -0.39 | 41, -0.64 | 6, -0.10 |
| 181.9 | A | 7, -0.88 | 33, -0.58 | 30, -0.59 |
| 182.4 | A | 5, -0.62 | 38, -0.68 | 5, -0.10 |
| 183.6 | A | 8, -0.91 | 46, -0.83 | 16, -0.31 |
| 184.3 | A | 3, -0.28 | 30, -0.53 | 2, -0.04 |
| 185.5 | A | 4, -0.51 | 49, -0.82 | 4, -0.08 |
| 187.2 | A | 7, -0.82 | 27, -0.48 | 46, -0.95 |
| 190.2 | A | 4, -0.62 | 17, -0.42 | 7, -0.32* |
| 190.6 | A | 6, -0.59 | 17, -0.40* | 20, -0.21* |
| 191.4 | A | 4, -0.50 | 56, -0.91* | 3, -0.34* |
| 193.2 | A | 1, -0.14 | 11, -0.41* | 66, -1.46* |
| 194.0 | A | 2, -0.28 | 36, -0.62* | 24, -0.18 |
| 194.6 | A | 5, -0.56 | 53, -0.70* | 5, -0.05 |
| 198.3 | A | 4, -0.53 | 22, -0.43 | 30, -0.66 |
| 199.0 | A | 4, -0.57 | 20, -0.37 | 32, -0.72 |
| 201.0 | A | 4, -0.50 | 14, -0.27 | 24, -0.56 |
| 201.7 | A | 5, -0.61 | 18, -0.34 | 26, -0.56 |
| 205.7 | A | 7, -0.85 | 18, -0.36 | 41, -0.87 |
| 207.4 | A | 5, -0.60 | 11, -0.22 | 57, -1.27 |
| 209.9 | A | 4, -0.49 | 10, -0.19 | 60, -1.30 |
| 216.5 | A | 5, -0.75 | 13, -0.27 | 56, -1.31 |
| 218.3 | A | 0, -0.01 | 0, 0.00 | 99, -2.32 |
| 219.5 | A | 7, -0.92 | 7, -0.14 | 50, -1.21 |
| 224.1 | A | 7, -0.94 | 14, -0.29 | 28, -0.69 |
| 227.7 | A | 0, 0.00 | 0, 0.00 | 100, -2.42 |
| 229.0 | A | 5, -0.77 | 9, -0.21 | 43, -1.03 |
| 231.1 | A | 3, -0.48 | 15, -0.33 | 25, -0.67 |
| 235.0 | A | 8, -1.27 | 17, -0.42 | 27, -1.02* |
| 235.7 | A | 6, -0.79 | 20, -0.44 | 49, -0.86* |
| 241.6 | A | 7, -1.07 | 20, -0.46 | 28, -0.42 |
| 241.9 | A | 2, -0.37 | 8, -0.20 | 55, -1.75 |
| 245.1 | A | 5, -0.86 | 11, -0.26 | 30, -0.77 |
| 251.6 | A | 6, -0.99 | 12, -0.29 | 35, -0.92 |
| 254.8 | A | 5, -0.85 | 12, -0.30 | 21, -0.52 |
| 259.2 | A | 7, -1.18 | 26, -0.66 | 7, -0.19 |
| 261.2 | A | 5, -0.79 | 21, -0.53 | 14, -0.37 |
| 263.4 | A | 8, -1.31 | 21, -0.52 | 17, -0.80* |
| 264.6 | A | 8, -1.29 | 17, -0.42 | 43, -0.90* |
| 271.4 | A | 7, -1.31 | 14, -0.38 | 52, -1.59 |
| 274.4 | A | 8, -1.47 | 22, -0.57 | 13, -0.33 |
| 279.7 | A | 12, -2.19 | 20, -0.53 | 18, -0.47 |
| 286.1 | A | 11, -2.12 | 16, -0.44 | 4, -0.13 |
| 294.5 | A | 16, -3.87* | 38, -1.12 | 5, -0.15 |
| 297.4 | A | 14, -2.36 | 25, -0.88 | 3, -0.09 |
| 299.1 | A | 24, -5.83* | 42, -1.06 | 7, -0.23 |
| 302.9 | A | 14, -2.94 | 21, -0.58 | 7, -0.22 |
| 306.0 | A | 40, -6.43 | 33, -0.96 | 2, -0.05 |
| 306.5 | A | 82, -14.50* | 15, -0.46 | 0, -0.01 |
| 311.0 | A | 22, -4.04 | 44, -1.30 | 4, -0.11 |
| 315.2 | A | 38, -6.10 | 33, -0.98 | 4, -0.13 |
| 321.9 | A | 18, -4.18* | 14, -0.44 | 6, -0.20 |
| 326.6 | A | 78, -15.15 | 15, -0.47 | 0, -0.01 |
| 328.6 | A | 77, -14.46 | 18, -0.58 | 0, 0.00 |
| 332.8 | A | 68, -11.78* | 21, -0.68 | 2, -0.06 |
| 334.7 | A | 76, -14.90 | 21, -0.72 | 0, -0.01 |
| 337.4 | A | 38, -6.62 | 52, -1.80 | 2, -0.07 |
| 338.8 | A | 80, -16.51 | 14, -0.37 | 0, -0.01 |
| 339.8 | A | 84, -16.34 | 12, -0.39 | 0, 0.00 |
| 340.4 | A | 81, -16.19 | 16, -0.50 | 0, 0.00 |
| 344.0 | A | 88, -18.15 | 8, -0.50 | 0, -0.01 |
| 345.7 | A | 44, -8.72* | 41, -1.16 | 1, -0.04 |
| 346.4 | A | 89, -17.57 | 7, -0.24 | 0, 0.00 |
| 353.1 | A | 91, -18.62 | 6, -0.22 | 0, 0.00 |
| 353.9 | A | 89, -17.81 | 8, -0.29 | 0, -0.01 |
| 354.2 | A | 89, -17.87* | 8, -0.26 | 0, 0.00 |
| 356.0 | A | 87, -17.35 | 7, -0.24 | 3, -0.10 |
| 360.2 | A | 85, -17.36 | 10, -0.34 | 0, -0.02 |
| 363.3 | A | 77, -15.02 | 19, -0.66 | 0, -0.01 |
| 366.3 | A | 97, -20.56 | 2, -0.05 | 0, -0.01 |
| 368.4 | A | 93, -19.37 | 4, -0.13 | 0, 0.00 |
| 371.9 | A | 85, -18.04 | 12, -0.41 | 0, -0.01 |
| 374.4 | A | 91, -19.48* | 6, -0.24 | 0, -0.01 |
| 377.2 | A | 92, -19.54 | 6, -0.22 | 0, -0.01 |
| 379.5 | A | 91, -19.60 | 6, -0.22 | 0, -0.01 |
| 382.2 | A | 92, -20.10 | 6, -0.23 | 0, 0.00 |
| 383.8 | A | 88, -19.54 | 9, -0.34 | 0, -0.01 |
| 385.1 | A | 86, -18.47 | 10, -0.37 | 0, -0.01 |
| 387.0 | A | 86, -18.93 | 11, -0.40 | 0, -0.02 |
| 388.0 | A | 82, -17.91 | 16, -0.61 | 0, -0.02 |
| 392.4 | A | 92, -20.48 | 7, -0.26 | 0, 0.00 |
| 393.6 | A | 91, -20.36 | 7, -0.28 | 0, 0.00 |
| 397.6 | A | 84, -19.09 | 12, -0.46 | 2, -0.07 |
| 400.9 | A | 95, -21.49 | 3, -0.11 | 0, 0.00 |
| 403.0 | A | 91, -20.84 | 8, -0.29 | 0, 0.00 |
| 407.1 | A | 84, -19.33 | 14, -0.53 | 2, -0.08 |
| 408.8 | A | 90, -20.78 | 9, -0.35 | 0, 0.00 |
| 411.2 | A | 83, -19.49 | 15, -0.58 | 0, -0.01 |
| 418.8 | A | 75, -17.43 | 22, -0.86 | 2, -0.09 |
| 429.0 | A | 93, -22.75 | 3, -0.13 | 0, 0.00 |
| 430.8 | A | 83, -20.38 | 14, -0.58 | 1, -0.06 |
| 438.0 | A | 80, -20.03 | 19, -0.80 | 0, -0.02 |
| 446.5 | A | 84, -21.56 | 15, -0.63 | 0, -0.02 |
| 448.6 | A | 80, -20.98 | 19, -0.84 | 0, -0.02 |
| 451.2 | A | 75, -19.20* | 24, -1.01 | 0, -0.01 |
| 452.9 | A | 83, -21.60* | 15, -0.67 | 1, -0.03 |
| 456.8 | A | 85, -21.07* | 14, -0.59 | 0, -0.02 |
| 461.0 | A | 80, -20.41* | 19, -0.82 | 0, -0.02 |
| 462.9 | A | 87, -22.97* | 11, -0.48 | 1, -0.07 |
| 465.6 | A | 90, -23.43 | 8, -0.37 | 0, -0.02 |
| 470.9 | A | 91, -24.38 | 9, -0.39 | 0, -0.01 |
| 475.1 | A | 84, -22.44 | 15, -0.67 | 1, -0.03 |
| 483.7 | A | 81, -24.43* | 18, -0.94 | 0, -0.01 |
| 484.9 | A | 85, -21.73* | 14, -0.55 | 1, -0.04 |
| 486.3 | A | 82, -22.76 | 17, -0.79 | 1, -0.04 |
| 492.5 | A | 87, -23.28 | 13, -0.58 | 0, -0.01 |
| 498.3 | A | 90, -25.19 | 8, -0.37 | 1, -0.07 |
| 509.9 | A | 87, -24.86 | 12, -0.55 | 1, -0.03 |
| 524.8 | A | 92, -27.42 | 7, -0.33 | 1, -0.04 |
| 533.8 | A | 89, -27.01 | 9, -0.45 | 1, -0.04 |
| 543.6 | A | 90, -27.73 | 9, -0.49 | 0, 0.00 |
| 552.5 | A | 89, -28.41 | 9, -0.48 | 0, -0.01 |
| 560.6 | A | 91, -29.52 | 7, -0.36 | 0, 0.00 |
| 563.5 | A | 92, -29.54 | 6, -0.34 | 0, -0.01 |
| 566.1 | A | 91, -28.77 | 7, -0.38 | 0, -0.03 |
| 571.5 | A | 88, -28.51 | 11, -0.58 | 0, -0.02 |
| 575.6 | A | 85, -27.93 | 13, -0.75 | 0, -0.02 |
| 580.6 | A | 82, -26.97 | 16, -0.88 | 0, -0.01 |
| 589.7 | A | 94, -31.39 | 3, -0.18 | 2, -0.13 |
| 594.8 | A | 91, -30.84 | 6, -0.32 | 2, -0.14 |
| 595.8 | A | 92, -30.85 | 5, -0.27 | 2, -0.14 |
| 604.0 | A | 87, -29.51 | 9, -0.53 | 3, -0.16 |
| 616.8 | A | 92, -32.01 | 4, -0.26 | 3, -0.20 |
| 637.5 | A | 91, -33.00 | 4, -0.24 | 4, -0.27 |

For a small change of mass, or a mode that the element dominates, and unless the mode mixes with a near one of its own symmetry, a shift is close to ω[√(1 − s(1 − m/m′)) − 1], where m and m′ are the two masses and s is the element's share of the kinetic energy. That is exact for a diatomic molecule, and for any mode to first order in the change of mass. For the mode at 638 cm⁻¹ (A) with ¹⁸O that is 637.5 × [√(1 − 0.912 × 0.1111) − 1] = -33.18 cm⁻¹, against -33.00 from the whole matrix. The shifts are harmonic, and leave out the change of volume and the disorder of a mixture of isotopes.

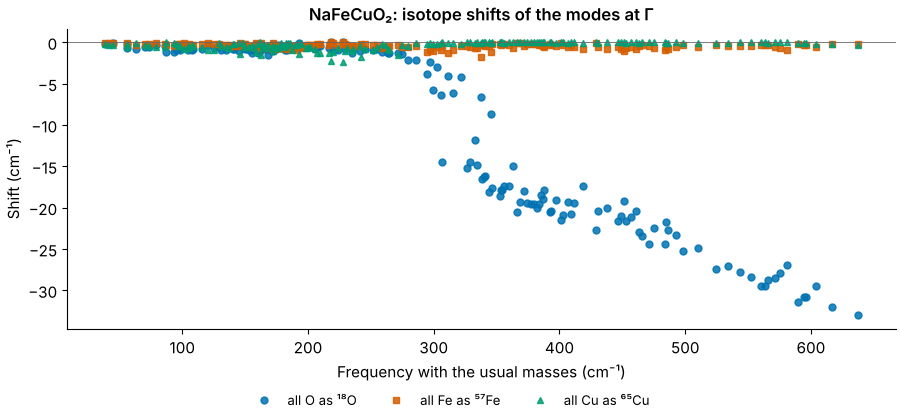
How far each real mode at Γ of polymorph S1 of NaFeCuO2 moves when all atoms of one element are given another isotope's mass.
